# Isotope shifts of the vibrations: Y3Ga5B8O24, polymorph F1

The nominal charges in Y3Ga5B8O24 are Y +3, Ga +3, B +3 and O -2.

The state of this polymorph that was run is F1-1.

The modes are from r²SCAN+rVV10, in our DFT code.

Changing an isotope changes the masses and leaves the force constants alone, so the shifts show which atoms each line belongs to. The dynamical matrix was built again from the force constants that were calculated for the vibrations at Γ, with each of the elements below in turn given another mass, and modes were paired by the overlap of their eigenvectors. A star marks a pair whose squared overlap is under 0.7, where the new mass mixes neighbouring modes and the shift means little. The masses are physical constants.

| Element | Usual mass (amu) | Substituted mass (amu) |
| --- | --- | --- |
| B | 10.810 | 10.013 |
| O | 15.999 | 17.999 |
| Ga | 69.723 | 70.925 |

| cm⁻¹ | Symmetry | B's share (%), and shift with ¹⁰B (cm⁻¹) | O's share (%), and shift with ¹⁸O (cm⁻¹) | Ga's share (%), and shift with ⁷¹Ga (cm⁻¹) |
| --- | --- | --- | --- | --- |
| 68.4 | Au | 2, 0.06 | 19, -0.81 | 26, -0.15 |
| 100.4 | Au | 3, 0.11 | 23, -1.42 | 3, -0.03 |
| 114.0 | Au | 3, 0.14 | 18, -1.33 | 7, -0.07 |
| 118.1 | Ag | 9, 0.40 | 44, -3.15 | 47, -0.48 |
| 119.3 | Ag | 9, 0.38 | 41, -3.01 | 50, -0.51 |
| 120.1 | Au | 3, 0.12 | 16, -1.23 | 12, -0.13 |
| 123.2 | Au | 2, 0.11 | 24, -1.78 | 25, -0.27 |
| 133.2 | Ag | 6, 0.28 | 52, -4.22 | 42, -0.48 |
| 139.5 | Au | 2, 0.09 | 19, -2.30 | 24, -0.29 |
| 141.5 | Au | 3, 0.16 | 26, -1.71 | 30, -0.36 |
| 148.3 | Au | 4, 0.22 | 32, -2.84 | 36, -0.45 |
| 162.2 | Au | 6, 0.33 | 33, -3.55 | 44, -0.62 |
| 162.6 | Au | 3, 0.21 | 17, -1.47 | 32, -0.43 |
| 173.0 | Au | 5, 0.31 | 32, -3.53 | 43, -0.63 |
| 178.5 | Ag | 4, 0.23 | 23, -2.72 | 73, -1.12 |
| 190.3 | Au | 6, 0.40 | 55, -6.37 | 15, -0.25 |
| 193.8 | Ag | 6, 0.40 | 36, -4.46 | 58, -0.97 |
| 205.1 | Au | 4, 0.32 | 56, -6.73 | 7, -0.13 |
| 210.6 | Ag | 9, 0.71 | 78, -9.45 | 12, -0.23 |
| 213.1 | Au | 3, 0.24 | 19, -2.88 | 36, -0.66 |
| 216.3 | Ag | 6, 0.45 | 53, -6.82 | 41, -0.76 |
| 220.4 | Au | 4, 0.31 | 33, -4.16 | 48, -0.89 |
| 224.0 | Au | 4, 0.35 | 45, -5.47 | 36, -0.68 |
| 226.4 | Au | 5, 0.39 | 54, -6.60 | 31, -0.59 |
| 231.9 | Ag | 5, 0.43 | 49, -9.38* | 46, -1.04 |
| 234.5 | Ag | 6, 0.56 | 56, -5.10* | 38, -0.62 |
| 241.0 | Au | 4, 0.33 | 45, -6.62 | 42, -0.88 |
| 241.4 | Ag | 10, 0.88 | 81, -11.28 | 9, -0.20 |
| 249.8 | Au | 4, 0.34 | 44, -6.01 | 45, -0.94 |
| 252.0 | Ag | 8, 0.70 | 84, -11.53 | 9, -0.18 |
| 262.2 | Au | 3, 0.26 | 51, -7.69 | 37, -0.83 |
| 273.8 | Ag | 6, 0.59 | 65, -10.61 | 29, -0.68 |
| 277.8 | Au | 5, 0.53 | 73, -12.15 | 18, -0.44 |
| 282.0 | Ag | 10, 1.08 | 80, -12.98 | 10, -0.24 |
| 284.8 | Au | 4, 0.39 | 46, -11.56* | 34, -0.88 |
| 287.4 | Ag | 5, 0.53 | 70, -11.65 | 25, -0.60 |
| 288.2 | Au | 11, 1.15 | 67, -11.31 | 13, -0.31 |
| 291.4 | Au | 5, 0.56 | 71, -8.61* | 18, -0.39 |
| 303.6 | Au | 8, 0.90 | 75, -12.03 | 13, -0.32 |
| 304.9 | Ag | 9, 1.05 | 82, -14.34 | 9, -0.23 |
| 312.7 | Ag | 9, 1.00 | 75, -13.57 | 16, -0.43 |
| 319.0 | Au | 5, 0.59 | 81, -14.68 | 10, -0.27 |
| 324.8 | Ag | 6, 0.64 | 91, -17.19 | 3, -0.09 |
| 325.6 | Ag | 7, 0.92 | 85, -15.64 | 7, -0.20 |
| 332.2 | Au | 4, 0.45 | 49, -9.40 | 32, -0.90 |
| 347.9 | Au | 6, 0.75 | 82, -16.61 | 9, -0.28 |
| 349.3 | Ag | 13, 1.60 | 80, -16.37 | 7, -0.20 |
| 353.7 | Au | 9, 1.17 | 76, -14.56 | 11, -0.31 |
| 355.5 | Au | 6, 0.80 | 83, -17.21 | 4, -0.12 |
| 358.9 | Au | 7, 0.92 | 81, -16.75 | 6, -0.19 |
| 359.7 | Ag | 9, 1.19 | 83, -17.15 | 8, -0.24 |
| 363.3 | Au | 7, 0.88 | 82, -16.59 | 6, -0.18 |
| 377.1 | Au | 10, 1.35 | 77, -16.65 | 4, -0.14 |
| 380.6 | Ag | 9, 1.32 | 85, -18.51 | 6, -0.19 |
| 389.4 | Ag | 7, 0.98 | 88, -19.67 | 5, -0.17 |
| 394.4 | Ag | 7, 1.05 | 90, -20.40 | 3, -0.09 |
| 395.9 | Au | 7, 0.99 | 81, -18.28 | 6, -0.20 |
| 404.6 | Ag | 10, 1.45 | 86, -20.16 | 4, -0.15 |
| 408.5 | Au | 11, 1.60 | 67, -15.46 | 19, -0.64 |
| 413.1 | Ag | 9, 1.35 | 84, -19.75 | 7, -0.25 |
| 420.9 | Ag | 15, 2.31 | 78, -18.86 | 7, -0.26 |
| 430.3 | Au | 14, 2.18 | 75, -18.71 | 4, -0.15 |
| 434.8 | Au | 15, 2.38 | 75, -18.90 | 5, -0.18 |
| 443.4 | Ag | 21, 3.46 | 77, -20.14 | 1, -0.05 |
| 448.0 | Au | 19, 3.09 | 73, -19.12 | 2, -0.09 |
| 452.7 | Ag | 19, 3.20 | 74, -19.43 | 7, -0.25 |
| 471.1 | Ag | 26, 4.60 | 66, -17.79 | 8, -0.32 |
| 490.5 | Au | 30, 5.53 | 59, -16.83 | 1, -0.05 |
| 497.7 | Ag | 27, 4.97 | 72, -21.19 | 1, -0.03 |
| 615.3 | Ag | 7, 1.66 | 92, -32.60 | 1, -0.03 |
| 618.8 | Au | 6, 1.38 | 93, -33.04 | 0, -0.02 |
| 622.7 | Au | 7, 1.58 | 91, -32.53 | 2, -0.08 |
| 630.1 | Ag | 5, 1.22 | 94, -33.95 | 1, -0.05 |
| 643.4 | Au | 7, 1.60 | 92, -33.94 | 1, -0.06 |
| 648.7 | Au | 8, 1.98 | 91, -34.08 | 0, -0.01 |
| 650.1 | Ag | 7, 1.64 | 93, -34.74 | 0, -0.02 |
| 658.1 | Ag | 8, 1.92 | 92, -34.90 | 0, -0.01 |
| 658.9 | Au | 8, 1.87 | 91, -34.64 | 1, -0.04 |
| 667.2 | Au | 8, 2.03 | 91, -34.87 | 1, -0.03 |
| 667.9 | Ag | 8, 1.91 | 92, -35.27 | 1, -0.03 |
| 673.0 | Au | 9, 2.15 | 90, -35.01 | 1, -0.04 |
| 678.9 | Ag | 8, 1.89 | 91, -35.77 | 1, -0.06 |
| 679.2 | Au | 9, 2.25 | 89, -35.20 | 1, -0.05 |
| 682.2 | Ag | 10, 2.31 | 89, -35.28 | 1, -0.08 |
| 687.4 | Ag | 7, 1.76 | 93, -36.60 | 1, -0.03 |
| 716.0 | Au | 74, 20.87 | 26, -10.01 | 0, -0.03 |
| 728.5 | Ag | 66, 19.43 | 33, -12.84 | 0, -0.01 |
| 730.8 | Au | 68, 19.80 | 32, -12.45 | 0, -0.01 |
| 737.6 | Ag | 67, 19.76 | 32, -12.95 | 0, -0.01 |
| 739.8 | Au | 69, 20.11 | 31, -12.45 | 0, -0.02 |
| 751.4 | Ag | 56, 17.02 | 44, -17.59 | 0, -0.01 |
| 772.4 | Au | 56, 17.28 | 42, -17.65 | 1, -0.04 |
| 790.5 | Ag | 56, 17.54 | 41, -17.92 | 3, -0.21 |
| 930.5 | Ag | 1, 0.21 | 99, -52.87 | 0, -0.01 |
| 932.2 | Au | 1, 0.29 | 99, -52.73 | 0, -0.02 |
| 945.4 | Ag | 1, 0.23 | 99, -53.60 | 0, -0.02 |
| 946.4 | Au | 1, 0.18 | 99, -53.64 | 0, -0.02 |
| 954.0 | Ag | 0, 0.17 | 99, -54.19 | 0, -0.02 |
| 954.1 | Au | 0, 0.12 | 99, -54.10 | 0, -0.03 |
| 963.3 | Au | 0, 0.14 | 99, -54.65 | 0, -0.02 |
| 963.5 | Ag | 0, 0.14 | 99, -54.75 | 0, -0.02 |
| 1210.7 | Ag | 75, 35.61 | 25, -16.82 | 0, -0.01 |
| 1217.3 | Au | 74, 35.58 | 26, -17.13 | 0, -0.02 |
| 1221.5 | Au | 75, 35.97 | 25, -16.85 | 0, -0.01 |
| 1231.0 | Ag | 76, 36.61 | 24, -16.53 | 0, -0.01 |
| 1241.1 | Au | 74, 36.26 | 26, -17.53 | 0, -0.01 |
| 1247.8 | Au | 75, 36.60 | 25, -17.48 | 0, 0.00 |
| 1253.7 | Ag | 74, 36.66 | 26, -17.73 | 0, -0.01 |
| 1260.5 | Ag | 75, 37.07 | 25, -17.53 | 0, 0.00 |
| 1266.6 | Au | 74, 37.04 | 25, -17.82 | 0, -0.01 |
| 1274.0 | Ag | 74, 37.10 | 26, -18.25 | 0, -0.01 |
| 1278.0 | Au | 73, 36.90 | 26, -18.60 | 0, -0.02 |
| 1284.0 | Ag | 74, 37.44 | 26, -18.24 | 0, -0.02 |
| 1295.7 | Au | 75, 38.26 | 25, -17.54 | 0, -0.03 |
| 1324.5 | Ag | 72, 37.67 | 27, -20.09 | 0, -0.04 |
| 1349.2 | Au | 71, 37.91 | 28, -21.14 | 0, -0.01 |
| 1366.2 | Ag | 72, 38.46 | 28, -21.54 | 0, 0.00 |

For a small change of mass, or a mode that the element dominates, and unless the mode mixes with a near one of its own symmetry, a shift is close to ω[√(1 − s(1 − m/m′)) − 1], where m and m′ are the two masses and s is the element's share of the kinetic energy. That is exact for a diatomic molecule, and for any mode to first order in the change of mass. For the mode at 964 cm⁻¹ (Ag) with ¹⁸O that is 963.5 × [√(1 − 0.994 × 0.1111) − 1] = -54.75 cm⁻¹, against -54.75 from the whole matrix. The shifts are harmonic, and leave out the change of volume and the disorder of a mixture of isotopes.

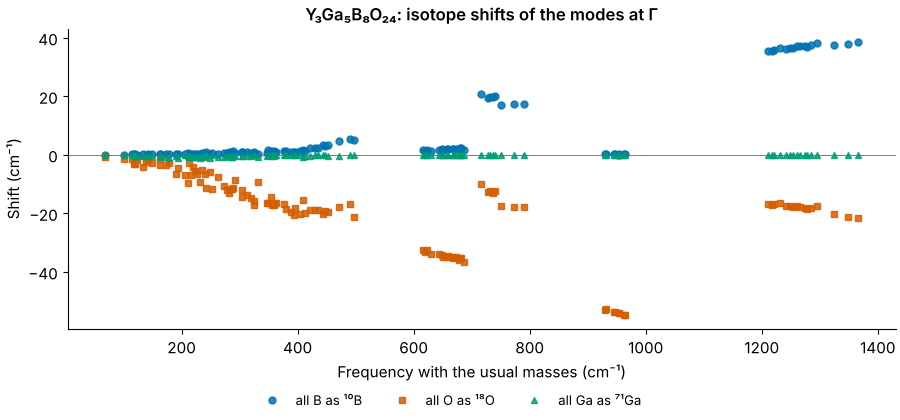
How far each real mode at Γ of polymorph F1 of Y3Ga5B8O24 moves when all atoms of one element are given another isotope's mass.
